# Charges and bonding: MnAsTe4F, polymorph S1

The nominal charges in MnAsTe4F are Mn +4, As +5, Te -2 and F -1.

It is one ordered structure, in space group P21/m.

Bader's analysis divides space at the surfaces across which the electron density has no gradient, so that each nucleus has a basin. The basins were found in the density of all electrons, rebuilt from the projector-augmented waves, with the weights of Yu and Trinkle in critic2. The smooth valence density was then added up in them, since a grid can't resolve the cusps at the nuclei.

The cell has 14 atoms, and these vectors in Å, which fix the axes x, y and z and all fractional coordinates: a₁ = (0.0000, -4.0531, 0.0000); a₂ = (-9.8094, 0.0000, -0.0229); a₃ = (4.3647, 0.0000, -9.3615). The density is that of r²SCAN+rVV10 in VASP at 600 eV, on an 8×4×4 mesh of k-points, and is tabulated on a grid of 72×180×180 points. A Hubbard U − J of 1.9 eV on the d shell of Mn is added, as calculated in VASP for this composition, chosen within the range tried to match HSE06's moment, and the structure is kept as it was relaxed, without a U and with the relaxation's own spins. That relaxation ended with no gap. The spins are in the lowest collinear order that was found for a cell of 14 atoms, with opposed sublattices.

```
       N       E                     dE             d eps       ncg     rms          rms(c)
DAV:   1     0.175758561043E+04    0.17576E+04   -0.54844E+04 33339   0.439E+03
DAV:   2     0.123074094811E+03   -0.16345E+04   -0.15597E+04 34659   0.155E+03
DAV:   3    -0.256845753845E+03   -0.37992E+03   -0.36394E+03 38376   0.472E+02
DAV:   4    -0.304071554322E+03   -0.47226E+02   -0.45102E+02 38700   0.188E+02
DAV:   5    -0.308004585393E+03   -0.39330E+01   -0.36330E+01 36102   0.376E+01
DAV:   6    -0.308492228838E+03   -0.48764E+00   -0.45185E+00 35976   0.138E+01    0.383E+01
DAV:   7    -0.274677804826E+03    0.33814E+02   -0.12842E+02 35139   0.129E+02    0.221E+01
DAV:   8    -0.275876055485E+03   -0.11983E+01   -0.82581E+00 38919   0.409E+01    0.153E+01
DAV:   9    -0.276102619028E+03   -0.22656E+00   -0.61270E+00 35031   0.417E+01    0.763E+00
DAV:  10    -0.276195991024E+03   -0.93372E-01   -0.14010E+00 37362   0.111E+01    0.649E+00
DAV:  11    -0.276246420417E+03   -0.50429E-01   -0.17726E-01 35148   0.551E+00    0.344E+00
DAV:  12    -0.276238711550E+03    0.77089E-02   -0.12972E-01 38406   0.490E+00    0.759E-01
DAV:  13    -0.276239472451E+03   -0.76090E-03   -0.38748E-02 35913   0.391E+00    0.334E-01
DAV:  14    -0.276240786912E+03   -0.13145E-02   -0.10489E-02 36969   0.168E+00    0.214E-01
DAV:  15    -0.276240733092E+03    0.53820E-04   -0.16034E-03 37488   0.566E-01    0.148E-01
DAV:  16    -0.276240866214E+03   -0.13312E-03   -0.93025E-04 34968   0.724E-01    0.801E-02
DAV:  17    -0.276240834324E+03    0.31890E-04   -0.24390E-04 34995   0.153E-01    0.388E-02
DAV:  18    -0.276240788559E+03    0.45765E-04   -0.11724E-04 32667   0.343E-01    0.205E-02
DAV:  19    -0.276240787151E+03    0.14075E-05   -0.20581E-05 21432   0.841E-02
   1 F= -.27624079E+03 E0= -.27624003E+03  d E =-.151623E-02  mag=    -0.0000
```

This is critic2's table, with the atoms in order of atomic number. Volumes are in bohr³, each of 0.14818 Å³. The last column has the valence electrons in each basin, and the columns cp, ncp and mult, which label the sites, aren't used. Nor are Pop and Lap, the sums of the whole density and its Laplacian, which the cusps spoil.

```
* Integrated atomic properties
# Integrable properties 1 to 4
# Id   cp   ncp   Name  Z   mult     Volume            Pop             Lap          electrons
  1    1    1      F    9   --   8.59415988E+01  9.85539982E+00 -1.72947428E-01  7.84952405E+00
  2    2    1      F    9   --   8.59415579E+01  9.85540121E+00 -1.72946330E-01  7.84952360E+00
  3    3    2      Mn   25  --   8.29077866E+01  2.32792545E+01  1.42883419E+00  1.36551100E+01
  4    4    2      Mn   25  --   8.29079306E+01  2.32792532E+01  1.42880147E+00  1.36551119E+01
  5    5    3      As   33  --   1.52196543E+02  3.28188648E+01 -1.00103402E+01  1.49646090E+01
  6    6    3      As   33  --   1.52196534E+02  3.28188666E+01 -1.00103350E+01  1.49646094E+01
  7    7    4      Te   52  --   2.23008473E+02  5.24906298E+01  8.41781088E+00  6.21225891E+00
  8    8    5      Te   52  --   2.60134322E+02  5.09521563E+01 -1.78739492E+00  6.33333680E+00
  9    9    6      Te   52  --   2.36012288E+02  5.05818588E+01  7.11459942E-01  6.10745521E+00
  10   10   7      Te   52  --   2.17035145E+02  5.03655687E+01  1.41260479E+00  5.87770453E+00
  11   11   5      Te   52  --   2.60134309E+02  5.09521534E+01 -1.78744100E+00  6.33333713E+00
  12   12   4      Te   52  --   2.23008453E+02  5.24906267E+01  8.41782346E+00  6.21225804E+00
  13   13   6      Te   52  --   2.36012267E+02  5.05818580E+01  7.11449651E-01  6.10745403E+00
  14   14   7      Te   52  --   2.17035126E+02  5.03655707E+01  1.41262049E+00  5.87770491E+00
------------------------------------------------------------------------------------------------
  Sum                            2.51447233E+03  5.40687463E+02 -7.40785211E-12  1.21999997E+02
```

critic2 took 5.1 s, reading the grids included, with 16 threads (Intel(R) Xeon(R) Processor).

The basins hold 122.000 of the cell's 122 valence electrons, and fill 372.61 of its 372.61 Å³. An atom's charge is the valence count that the calculation gives it, less the electrons N in its basin. Its radius is that of a sphere of the basin's volume.

The moments are sums of VASP's spin density in soft-edged spheres round the atoms, as large as can be without overlapping (radii Mn 0.97 Å). They miss the spin between the spheres, so they can lie below VASP's projected moments.

| Site | Atoms | Fractional position | Valence | N | Charge (e) | Volume (Å³) | Radius (Å) | Moment in a sphere (μB) |
| --- | --- | --- | --- | --- | --- | --- | --- | --- |
| Mn | 2 | 0.750 0.042 0.647 | 15 | 13.655 | +1.345 | 12.29 | 1.43 | +4.20, -4.20 |
| Te1 | 2 | 0.750 0.838 0.087 | 6 | 6.212 | -0.212 | 33.05 | 1.99 | +0.03, -0.03 |
| Te2 | 2 | 0.250 0.255 0.375 | 6 | 6.333 | -0.333 | 38.55 | 2.10 | +0.04, -0.04 |
| Te3 | 2 | 0.750 0.359 0.697 | 6 | 6.107 | -0.107 | 34.97 | 2.03 | -0.02, +0.02 |
| Te4 | 2 | 0.250 0.776 0.841 | 6 | 5.878 | +0.122 | 32.16 | 1.97 | -0.01, +0.01 |
| As | 2 | 0.250 0.420 0.887 | 15 | 14.965 | +0.035 | 22.55 | 1.75 | +0.02, -0.02 |
| F | 2 | 0.250 0.032 0.579 | 7 | 7.849 | -0.849 | 12.74 | 1.45 | +0.03, -0.03 |

For an error bar the charges were found again in r²SCAN+U with lighter settings: 500 eV, a 3×1×1 mesh, a grid of 60×144×144 points and no rVV10.

```
* Integrated atomic properties
# Integrable properties 1 to 4
# Id   cp   ncp   Name  Z   mult     Volume            Pop             Lap          electrons
  1    1    1      F    9   --   8.58708508E+01  9.82580174E+00 -3.16247623E+00  7.85043483E+00
  2    2    1      F    9   --   8.58708508E+01  9.82580174E+00 -3.16247623E+00  7.85043483E+00
  3    3    2      Mn   25  --   8.24654362E+01  3.05439467E+01 -3.95674426E+00  1.36377947E+01
  4    4    2      Mn   25  --   8.24654362E+01  3.05439467E+01 -3.95674426E+00  1.36377947E+01
  5    5    3      As   33  --   1.52560310E+02  3.21257408E+01  2.76100959E+00  1.49686154E+01
  6    6    3      As   33  --   1.52560310E+02  3.21257408E+01  2.76100959E+00  1.49686154E+01
  7    7    4      Te   52  --   2.23290244E+02  5.07429401E+01 -3.82447135E+00  6.21198649E+00
  8    8    5      Te   52  --   2.59317822E+02  5.39134287E+01 -7.25135402E-01  6.31693672E+00
  9    9    6      Te   52  --   2.36758888E+02  5.06644908E+01  6.98384403E+00  6.13695418E+00
  10   10   7      Te   52  --   2.16816156E+02  5.16042631E+01  1.91938796E+00  5.87701522E+00
  11   11   5      Te   52  --   2.59317822E+02  5.39134287E+01 -7.25135401E-01  6.31693672E+00
  12   12   4      Te   52  --   2.23290244E+02  5.07429401E+01 -3.82447135E+00  6.21198649E+00
  13   13   6      Te   52  --   2.36758888E+02  5.06644908E+01  6.98384403E+00  6.13695418E+00
  14   14   7      Te   52  --   2.16816156E+02  5.16042631E+01  1.91938796E+00  5.87701522E+00
  15    --   --    ??   --  --   1.56459711E-01  2.61622848E-04  4.58566593E-03  2.61783478E-04
  16    --   --    ??   --  --   1.56459711E-01  2.61622848E-04  4.58566590E-03  2.61783478E-04
------------------------------------------------------------------------------------------------
  Sum                            2.51447233E+03  5.58841747E+02 -5.81003995E-12  1.21999999E+02
```

critic2 took 2.0 s, reading the grids included, with 16 threads (AMD EPYC).

Then they were found with those settings in the hybrid HSE06, with no U.

```
       N       E                     dE             d eps       ncg     rms          rms(c)
DAV:   1    -0.869250175341E+02   -0.86925E+02   -0.36875E+00   810   0.143E+01    0.169E+00
DAV:   2    -0.869653610523E+02   -0.40344E-01   -0.34058E-01  1050   0.309E+00    0.136E+00
DAV:   3    -0.869601024298E+02    0.52586E-02   -0.13337E-02  1170   0.850E-01    0.101E+00
DAV:   4    -0.869569283256E+02    0.31741E-02   -0.26935E-03   960   0.378E-01    0.698E-01
DAV:   5    -0.869553416235E+02    0.15867E-02   -0.88919E-04   960   0.167E-01    0.497E-01
DAV:   6    -0.869544279867E+02    0.91364E-03   -0.24642E-04   720   0.103E-01    0.359E-01
DAV:   7    -0.869539252770E+02    0.50271E-03   -0.18564E-04   720   0.109E-01    0.262E-01
DAV:   8    -0.869536592243E+02    0.26605E-03   -0.14176E-04   720   0.971E-02    0.190E-01
DAV:   9    -0.869535225453E+02    0.13668E-03   -0.13216E-04   720   0.105E-01    0.137E-01
DAV:  10    -0.869534546107E+02    0.67935E-04   -0.10257E-04   720   0.912E-02    0.980E-02
DAV:  11    -0.869534227553E+02    0.31855E-04   -0.81359E-05   720   0.928E-02    0.690E-02
DAV:  12    -0.869534090001E+02    0.13755E-04   -0.56669E-05   720   0.759E-02    0.483E-02
DAV:  13    -0.869534043974E+02    0.46027E-05   -0.43076E-05   720   0.748E-02    0.333E-02
DAV:  14    -0.869534036810E+02    0.71646E-06   -0.30187E-05   720   0.600E-02
   1 F= -.86953404E+02 E0= -.86953404E+02  d E =-.114783E-19  mag=    -0.0000
```

```
* Integrated atomic properties
# Integrable properties 1 to 4
# Id   cp   ncp   Name  Z   mult     Volume            Pop             Lap          electrons
  1    1    1      F    9   --   8.57423576E+01  9.83408770E+00 -2.82540636E+00  7.85841479E+00
  2    2    1      F    9   --   8.57422882E+01  9.83408748E+00 -2.82536335E+00  7.85841441E+00
  3    3    2      Mn   25  --   8.29393707E+01  3.05465526E+01 -3.74289685E+00  1.36402648E+01
  4    4    2      Mn   25  --   8.29393786E+01  3.05465540E+01 -3.74240260E+00  1.36402664E+01
  5    5    3      As   33  --   1.52731135E+02  3.21092630E+01  3.00089054E+00  1.49514413E+01
  6    6    3      As   33  --   1.52731334E+02  3.21092544E+01  3.00079539E+00  1.49514443E+01
  7    7    4      Te   52  --   2.23388266E+02  5.07563596E+01 -3.75347919E+00  6.22551503E+00
  8    8    5      Te   52  --   2.59340967E+02  5.39168730E+01 -1.04812787E+00  6.32073127E+00
  9    9    6      Te   52  --   2.36651515E+02  5.06708511E+01  6.78024504E+00  6.14322053E+00
  10   10   7      Te   52  --   2.16297108E+02  5.15874078E+01  1.59778245E+00  5.86017167E+00
  11   11   5      Te   52  --   2.59340962E+02  5.39168734E+01 -1.04801524E+00  6.32073103E+00
  12   12   4      Te   52  --   2.23388320E+02  5.07563592E+01 -3.75348953E+00  6.22551604E+00
  13   13   6      Te   52  --   2.36651508E+02  5.06708470E+01  6.77973135E+00  6.14321975E+00
  14   14   7      Te   52  --   2.16297042E+02  5.15874084E+01  1.59785060E+00  5.86017101E+00
  15    --   --    ??   --  --   1.45393496E-01  2.37919856E-04 -9.05859675E-03  2.38240234E-04
  16    --   --    ??   --  --   1.45390199E-01  2.37912850E-04 -9.05578725E-03  2.38233950E-04
------------------------------------------------------------------------------------------------
  Sum                            2.51447233E+03  5.58843254E+02 -4.46503078E-12  1.21999999E+02
```

The error bar is the root of the sum of the squares of the two changes in each element's mean. It covers the settings and the choice between these two functionals, and not the choice of how to divide space.

| Element | First run (e) | Lighter settings (e) | HSE06 (e) | ± |
| --- | --- | --- | --- | --- |
| Mn | +1.345 | +1.362 | +1.360 | 0.017 |
| Te | -0.133 | -0.136 | -0.137 | 0.003 |
| As | +0.035 | +0.031 | +0.049 | 0.018 |
| F | -0.849 | -0.850 | -0.858 | 0.008 |

Hirshfeld's rule divides space otherwise. It shares the density at each point among the atoms in proportion to their free, neutral densities, and usually gives smaller charges. Here it was applied to the smooth valence density of the first run.

```
* Integrated atomic properties
# Integrable properties 1 to 4
# Id   cp   ncp   Name  Z   mult     Volume            Pop             Lap          electrons
  1    1    1      F    9   --   5.61285685E+01  9.22659999E+00 -2.49478960E+00  7.22213389E+00
  2    2    1      F    9   --   5.61285685E+01  9.22660199E+00 -2.49479001E+00  7.22213398E+00
  3    3    2      Mn   25  --   1.46269349E+02  2.44301864E+01  2.74004201E+00  1.47686323E+01
  4    4    2      Mn   25  --   1.46269349E+02  2.44301825E+01  2.74004131E+00  1.47686318E+01
  5    5    3      As   33  --   1.57058029E+02  3.28333294E+01  3.05402983E-03  1.49138505E+01
  6    6    3      As   33  --   1.57058029E+02  3.28333312E+01  3.05344122E-03  1.49138510E+01
  7    7    4      Te   52  --   2.09936063E+02  5.22949113E+01 -1.11081523E-01  6.05051724E+00
  8    8    5      Te   52  --   2.40844094E+02  5.06698244E+01 -1.53570438E-01  6.06553363E+00
  9    9    6      Te   52  --   2.27386717E+02  5.04343070E+01 -2.37378481E-02  6.01126277E+00
  10   10   7      Te   52  --   2.19613347E+02  5.04545746E+01  4.00832417E-02  5.96806864E+00
  11   11   5      Te   52  --   2.40844094E+02  5.06698213E+01 -1.53569762E-01  6.06553354E+00
  12   12   4      Te   52  --   2.09936063E+02  5.22949088E+01 -1.11080729E-01  6.05051672E+00
  13   13   6      Te   52  --   2.27386717E+02  5.04343069E+01 -2.37374176E-02  6.01126233E+00
  14   14   7      Te   52  --   2.19613347E+02  5.04545767E+01  4.00832962E-02  5.96806903E+00
------------------------------------------------------------------------------------------------
  Sum                            2.51447233E+03  5.40687463E+02 -2.15037280E-10  1.21999997E+02
```

critic2 took 10.5 s, reading the grids included, with 16 threads (Intel(R) Xeon(R) Processor).

| Element | Valence | Mean N | Hirshfeld charge (e) | Bader charge (e) |
| --- | --- | --- | --- | --- |
| Mn | 15 | 14.769 | +0.231 | +1.345 |
| Te | 6 | 6.024 | -0.024 | -0.133 |
| As | 15 | 14.914 | +0.086 | +0.035 |
| F | 7 | 7.222 | -0.222 | -0.849 |

The nominal charges are oxidation states that were assumed with the composition, and not calculated, so they need not be this structure's. Against them the mean Bader charges are Mn +1.34 for +4 (34%), Te -0.13 for -2 (7%), As +0.04 for +5 (1%) and F -0.85 for -1 (85%).

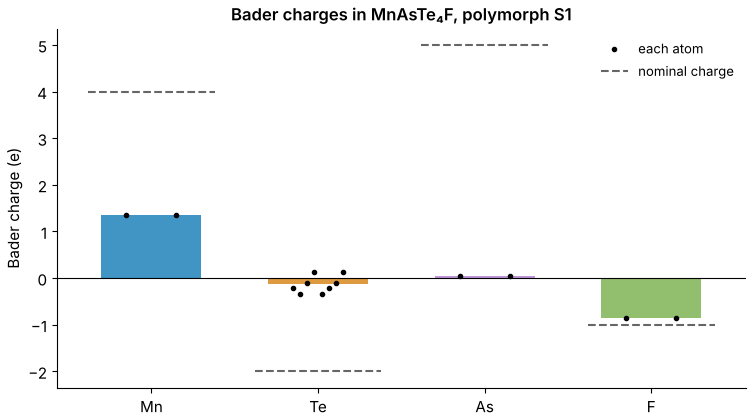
The Bader charge of each atom (dots) and each element's mean (bars), with the assumed nominal charges (dashed).

Neighbours are pairs with no third atom in the sphere that they span, and within 1.2 times either atom's nearest distance, with each distance scaled by the two covalent radii. A contact with under a fifth of the density of the densest one between the same elements is left out, as is one whose line dips twice. Along each pair's straight line the density of all electrons was interpolated, and its least value found. That lies close to the bond critical point of an unbent bond. It is low where closed shells touch, and higher where electrons are shared. Its place divides the distance into two radii.

| Pair | Distance (Å) | In the cell | Least density (e/Å³) | First radius (Å) | Second radius (Å) |
| --- | --- | --- | --- | --- | --- |
| Te1–As | 2.663 | 2 | 0.474 | 1.36 | 1.30 |
| Te3–As | 2.708 | 4 | 0.433 | 1.41 | 1.30 |
| Mn–F | 2.133 | 6 | 0.363 | 1.07 | 1.07 |
| Te2–Te4 | 2.932 | 4 | 0.352 | 1.50 | 1.44 |
| Te1–Te4 | 3.105 | 4 | 0.262 | 1.58 | 1.52 |
| Mn–Te2 | 2.827 | 2 | 0.292 | 1.22 | 1.61 |
| Mn–Te3 | 2.931 | 2 | 0.242 | 1.23 | 1.70 |
| Mn–Te1 | 3.214 | 4 | 0.135 | 1.38 | 1.83 |

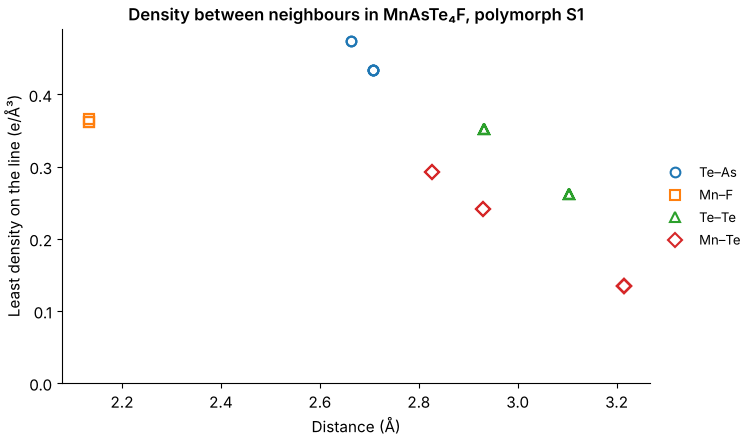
The least electron density on the straight line between each pair of neighbours, against their distance.

This is the density in e/Å³ along the densest contact of each pair of elements, against the share of the way from the first atom to the second.

| Share | Te–As, 2.66 Å | Mn–F, 2.13 Å | Te–Te, 2.93 Å | Mn–Te, 2.83 Å |
| --- | --- | --- | --- | --- |
| 0.15 | 25.1 | 20.4 | 19.4 | 12.4 |
| 0.20 | 9.5 | 12.2 | 6.08 | 4.82 |
| 0.25 | 3.24 | 6.03 | 2.02 | 1.77 |
| 0.30 | 1.37 | 2.79 | 0.955 | 0.73 |
| 0.35 | 0.805 | 1.31 | 0.612 | 0.394 |
| 0.40 | 0.597 | 0.673 | 0.459 | 0.301 |
| 0.45 | 0.506 | 0.423 | 0.381 | 0.297 |
| 0.50 | 0.475 | 0.366 | 0.353 | 0.339 |
| 0.55 | 0.488 | 0.43 | 0.367 | 0.418 |
| 0.60 | 0.551 | 0.616 | 0.432 | 0.544 |
| 0.65 | 0.662 | 0.996 | 0.578 | 0.745 |
| 0.70 | 0.899 | 1.71 | 0.926 | 1.16 |
| 0.75 | 1.59 | 3 | 2.02 | 2.46 |
| 0.80 | 4.46 | 5.27 | 6.1 | 7.23 |
| 0.85 | 17.8 | 8.79 | 19.4 | 21.6 |

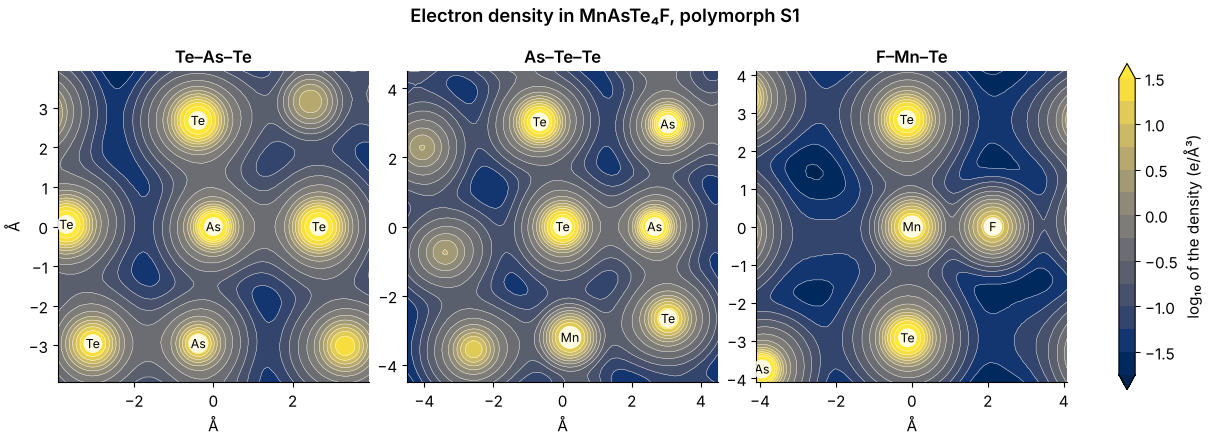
The density of all electrons in planes through Te–As–Te, As–Te–Te and F–Mn–Te, with contours a quarter of a decade apart. Atoms within 0.35 Å of a plane are labelled.

The electron localisation function, ELF, is near 1 where electrons pair, 0.5 in a uniform gas, and near 0 between closed shells. It was found from the smooth valence orbitals, as the mean of the two spins', on a grid of 24×60×64 points, so it is only qualitative near a nucleus, and means nothing inside the cores. These are its values along the same lines.

| Share | Te–As | Mn–F | Te–Te | Mn–Te |
| --- | --- | --- | --- | --- |
| 0.25 | 0.70 | 0.70 | 0.78 | 0.47 |
| 0.30 | 0.74 | 0.60 | 0.80 | 0.22 |
| 0.35 | 0.76 | 0.36 | 0.80 | 0.14 |
| 0.40 | 0.77 | 0.15 | 0.78 | 0.29 |
| 0.45 | 0.77 | 0.08 | 0.72 | 0.53 |
| 0.50 | 0.77 | 0.11 | 0.67 | 0.74 |
| 0.55 | 0.75 | 0.29 | 0.67 | 0.86 |
| 0.60 | 0.74 | 0.53 | 0.70 | 0.91 |
| 0.65 | 0.75 | 0.73 | 0.73 | 0.92 |
| 0.70 | 0.74 | 0.82 | 0.76 | 0.91 |
| 0.75 | 0.68 | 0.84 | 0.76 | 0.88 |

| Pair | Mean ELF where the density is least |
| --- | --- |
| Te–As | 0.74 |
| Mn–F | 0.11 |
| Te–Te | 0.59 |
| Mn–Te | 0.35 |

Its maxima above 0.6 that lie over 0.45 Å from every nucleus mark bonding pairs, lone pairs, or the closed outer shell of an anion or a cation. One this close to a heavy atom can lie inside its core. In a void with almost no density the function is unreliable. Those over 0.5 Å beyond the nearest atom's covalent radius aren't listed. This is the highest beside each site.

| Nearest site | ELF | Fractional position | Distance (Å) | Next nearest | Its distance (Å) |
| --- | --- | --- | --- | --- | --- |
| Te4 | 0.96 | 0.250 0.667 0.812 | 0.98 | As | 2.83 |
| Te3 | 0.95 | 0.250 0.550 0.312 | 0.94 | As | 2.99 |
| Te2 | 0.94 | 0.750 0.633 0.578 | 0.99 | Te4 | 3.20 |
| Te1 | 0.91 | 0.083 0.117 0.844 | 0.95 | Mn | 2.29 |
| F | 0.84 | 0.792 0.917 0.422 | 0.54 | Mn | 2.09 |
| As | 0.83 | 0.250 0.517 0.953 | 0.90 | As | 2.52 |
| Mn | 0.72 | 0.208 0.950 0.391 | 0.46 | F | 1.77 |

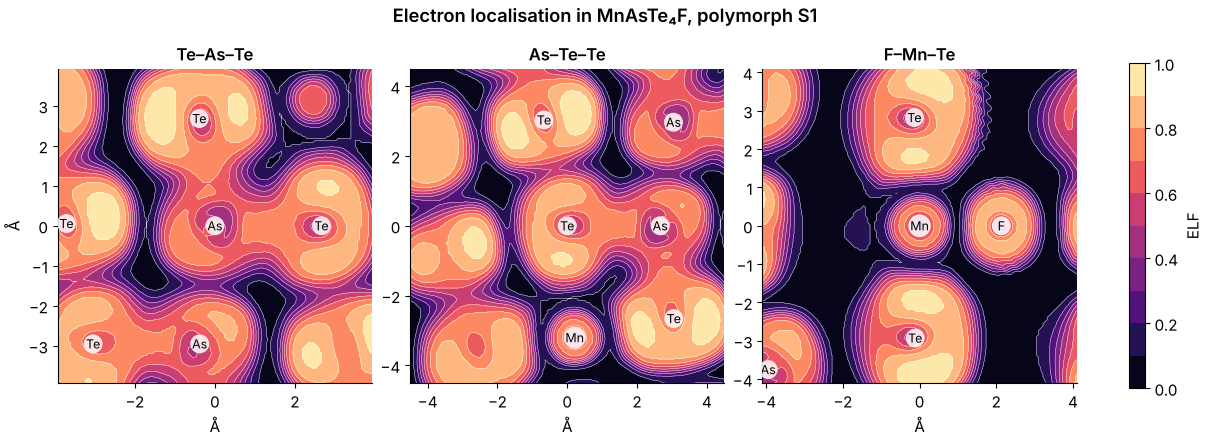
The electron localisation function of the valence electrons in planes through Te–As–Te, As–Te–Te and F–Mn–Te. Atoms within 0.35 Å of a plane are labelled, and values inside their cores mean nothing. Any specks or ragged edges where the density is low are numerical noise.

VASP averages an electron's electrostatic energy in the smooth density over a small sphere round each nucleus. Between atoms of one element, a lower energy tends to bind the core electrons more tightly. It isn't a core level, which also feels exchange and correlation, and the true shape of the atom's own shells inside its sphere. So calculated core levels can split by more or less. These are VASP's values in eV, with the atoms in order of atomic number.

```
 average (electrostatic) potential at core
       1-117.8782       2-117.8782       3 -94.0713       4 -94.0713       5 -37.4220
       6 -37.4220       7 -94.2853       8 -94.0025       9 -94.5566      10 -94.6590
      11 -94.0025      12 -94.2853      13 -94.5566      14 -94.6590
```

| Site | Energy at the core (eV) | Below the element's mean (eV) | Madelung potential of the Bader charges (V) | Of the nominal charges (V) |
| --- | --- | --- | --- | --- |
| Mn | -94.071 | 0.00 | -11.17 | -24.31 |
| Te1 | -94.285 | -0.09 | +2.50 | +17.02 |
| Te2 | -94.002 | -0.37 | +1.98 | +0.08 |
| Te3 | -94.557 | +0.18 | +0.62 | +26.96 |
| Te4 | -94.659 | +0.28 | -1.44 | -1.86 |
| As | -37.422 | 0.00 | -0.38 | -12.20 |
| F | -117.878 | 0.00 | +10.91 | +29.35 |

The Madelung potentials are Ewald sums over point charges at the other nuclei. A higher one binds electrons more tightly, but it leaves out the atom's own charge and the shapes of its neighbours, so it need not follow small shifts. Their energy, E = ½ Σ qV, is -1.84 eV per atom with the Bader charges and -19.43 with the nominal ones.
